# Inelastic neutron scattering: NaTi3Al3Br4Cl18, polymorph F1

The nominal charges in NaTi3Al3Br4Cl18 are Na +1, Ti +4, Al +3, Br -1 and Cl -1.

The phonons here are calculated in the learned interatomic potential that was used for the structure search.

A neutron that creates a phonon loses that phonon's energy, so the scattering at each momentum transfer Q maps the spectrum. For one mode of angular frequency ω and eigenvector e, the strength is |Σ b·exp(−Q·U·Q/2)·(Q·e)/√m|²·(n + 1)·ħ/(2ω). Σ runs over the primitive cell's N atoms, b is the natural element's coherent scattering length in pymatgen's table, U the atom's mean square displacement, m its mass and n the mode's occupation. The dynamical matrix is taken at Q with the atoms' positions in its phases, so e already holds the phase factor through which the atoms interfere. S(Q, E) is the sum of the strengths in an energy bin, averaged over the directions of Q, and divided by N and by the bin's width. Modes under 0.1 THz are left out.

Polymorph F1 is an ensemble of orderings. This covers ordering F1-1070 (P1, 58 atoms), ordering F1-533 (P1, 58 atoms), ordering F1-216 (P1, 58 atoms) and ordering F1-804 (P1, 58 atoms), which stand for 47%, 15%, 15% and 13% of its weight at 300 K, each for itself and for any uncalculated orderings that are assigned to it.

## Ordering F1-1070

The phonons are the learned potential's, from a supercell of 1508 atoms. In each of 40 shells of Q, 0.25 1/Å thick, 100 vectors were drawn at random. The table gives S(Q, E) in thousandths of fm² per meV and atom, averaged over ranges of Q in 1/Å. Empty rows are skipped. Below the optical modes the scattering comes from few of the vectors, and is the least sure. Warming fills the low modes, but its thermal factor also weakens every one-phonon line, so the warm spectrum can lie under the cold one at high energies.

| Energy (meV) | 20 K, Q 0 to 2 | 20 K, Q 2 to 4 | 20 K, Q 4 to 6 | 20 K, Q 6 to 8 | 20 K, Q 8 to 10 | 300 K, Q 2 to 10 |
| --- | --- | --- | --- | --- | --- | --- |
| 0.0 to 2.0 | 12.8 | 167.0 | 400.8 | 570.8 | 749.1 | 650.6 |
| 2.0 to 3.9 | 53.0 | 494.1 | 1051.9 | 1598.5 | 2081.1 | 1183.1 |
| 3.9 to 5.9 | 50.7 | 430.1 | 940.4 | 1528.0 | 1959.0 | 869.8 |
| 5.9 to 7.8 | 36.0 | 265.7 | 643.5 | 1064.1 | 1339.3 | 490.1 |
| 7.8 to 9.8 | 13.1 | 92.5 | 232.1 | 374.3 | 485.3 | 153.6 |
| 9.8 to 11.7 | 12.2 | 77.7 | 190.6 | 326.9 | 417.7 | 119.1 |
| 11.7 to 13.7 | 15.5 | 99.0 | 245.2 | 395.2 | 519.5 | 107.6 |
| 13.7 to 15.6 | 22.4 | 124.1 | 312.2 | 505.1 | 674.7 | 128.6 |
| 15.6 to 17.6 | 12.1 | 63.1 | 160.9 | 262.8 | 328.6 | 55.3 |
| 17.6 to 19.5 | 3.6 | 24.3 | 57.1 | 99.8 | 127.5 | 24.9 |
| 19.5 to 21.5 | 4.0 | 29.9 | 69.8 | 118.5 | 160.7 | 27.2 |
| 21.5 to 23.4 | 3.0 | 20.5 | 45.6 | 79.8 | 103.4 | 18.0 |
| 23.4 to 25.4 | 3.5 | 24.5 | 56.6 | 98.2 | 139.5 | 24.4 |
| 35.2 to 37.1 | 1.0 | 4.9 | 14.1 | 22.8 | 34.2 | 4.4 |
| 37.1 to 39.1 | 1.1 | 5.8 | 14.9 | 24.8 | 34.4 | 5.3 |
| 39.1 to 41.0 | 1.8 | 8.5 | 21.2 | 36.7 | 51.0 | 6.6 |
| 41.0 to 43.0 | 1.2 | 5.2 | 15.0 | 26.6 | 36.9 | 5.5 |
| 43.0 to 44.9 | 0.0 | 0.1 | 0.3 | 0.4 | 0.7 | 0.1 |
| 44.9 to 46.9 | 0.8 | 3.6 | 10.4 | 18.1 | 22.6 | 3.3 |
| 46.9 to 48.9 | 0.6 | 3.3 | 8.4 | 13.5 | 19.4 | 1.8 |
| 48.9 to 50.8 | 0.8 | 4.4 | 11.2 | 18.3 | 25.3 | 3.1 |
| 50.8 to 52.8 | 0.2 | 0.9 | 1.9 | 3.4 | 4.9 | 0.7 |
| 52.8 to 54.7 | 0.4 | 1.8 | 5.6 | 8.2 | 12.0 | 1.6 |
| 54.7 to 56.7 | 0.4 | 2.8 | 6.2 | 10.7 | 14.8 | 1.4 |
| 56.7 to 58.6 | 0.4 | 3.5 | 8.2 | 14.4 | 20.6 | 2.3 |
| 58.6 to 60.6 | 0.2 | 1.6 | 3.5 | 5.9 | 8.4 | 0.8 |
| 60.6 to 62.5 | 1.0 | 8.8 | 19.7 | 34.0 | 46.7 | 5.2 |
| 62.5 to 64.5 | 0.4 | 4.6 | 10.1 | 17.7 | 22.9 | 2.3 |
| 64.5 to 66.4 | 0.5 | 2.4 | 7.6 | 10.7 | 15.1 | 1.8 |
| 66.4 to 68.4 | 0.2 | 1.0 | 3.3 | 4.7 | 6.7 | 0.7 |
| 70.3 to 72.3 | 0.4 | 1.6 | 4.8 | 7.3 | 9.6 | 1.2 |
| 72.3 to 74.3 | 0.4 | 1.7 | 5.4 | 7.1 | 11.2 | 1.1 |
| 74.3 to 76.2 | 0.3 | 1.3 | 4.0 | 5.5 | 8.0 | 1.0 |

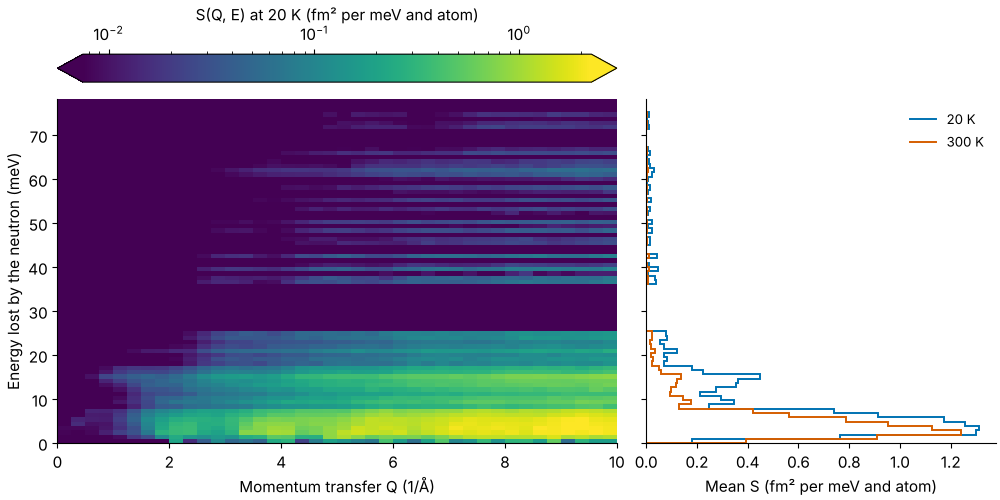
The coherent one-phonon scattering by a powder of ordering F1-1070 at 20 K (left, on a logarithmic scale), and its mean over Q from 2 to 10 1/Å at two temperatures (right). The speckle comes from sampling 100 vectors in each shell of Q.

These are the peaks of the mean spectrum at 20 K. A peak is a bin, 0.98 meV wide, that stands over three combined standard errors above the dip between it and any higher one. The search starts after the first bin that lies wholly above 0.1 THz, and at most the ten highest are listed.

| Energy (meV) | THz | S (fm² per meV and atom) | Standard error of S over ten batches of directions |
| --- | --- | --- | --- |
| 3.4 | 0.83 | 1.3121 | ±0.0257 |
| 9.3 | 2.24 | 0.3465 | ±0.0047 |
| 15.1 | 3.66 | 0.4470 | ±0.0033 |
| 19.1 | 4.61 | 0.0829 | ±0.0016 |
| 21.0 | 5.08 | 0.1212 | ±0.0015 |
| 23.9 | 5.79 | 0.0825 | ±0.0012 |
| 36.6 | 8.86 | 0.0380 | ±0.0005 |
| 39.6 | 9.57 | 0.0464 | ±0.0007 |
| 42.5 | 10.28 | 0.0411 | ±0.0006 |
| 62.0 | 15.00 | 0.0310 | ±0.0005 |

## Ordering F1-533

The phonons are the learned potential's, from a supercell of 1508 atoms. In each of 40 shells of Q, 0.25 1/Å thick, 100 vectors were drawn at random. The table gives S(Q, E) in thousandths of fm² per meV and atom, averaged over ranges of Q in 1/Å. Empty rows are skipped. Below the optical modes the scattering comes from few of the vectors, and is the least sure. Warming fills the low modes, but its thermal factor also weakens every one-phonon line, so the warm spectrum can lie under the cold one at high energies.

| Energy (meV) | 20 K, Q 0 to 2 | 20 K, Q 2 to 4 | 20 K, Q 4 to 6 | 20 K, Q 6 to 8 | 20 K, Q 8 to 10 | 300 K, Q 2 to 10 |
| --- | --- | --- | --- | --- | --- | --- |
| 0.0 to 2.0 | 16.9 | 200.3 | 454.5 | 578.5 | 917.9 | 660.4 |
| 2.0 to 3.9 | 55.2 | 512.7 | 1081.2 | 1711.4 | 2160.1 | 1178.1 |
| 3.9 to 5.9 | 51.7 | 431.6 | 963.0 | 1570.9 | 1961.5 | 846.0 |
| 5.9 to 7.8 | 33.2 | 238.5 | 582.9 | 932.6 | 1195.2 | 438.0 |
| 7.8 to 9.8 | 13.2 | 94.6 | 235.4 | 379.9 | 500.0 | 151.7 |
| 9.8 to 11.7 | 12.0 | 76.8 | 191.1 | 325.2 | 419.0 | 115.6 |
| 11.7 to 13.7 | 14.8 | 94.1 | 231.1 | 370.4 | 499.5 | 102.6 |
| 13.7 to 15.6 | 22.1 | 123.2 | 312.1 | 511.3 | 655.4 | 126.3 |
| 15.6 to 17.6 | 12.9 | 68.6 | 171.5 | 276.0 | 344.8 | 56.6 |
| 17.6 to 19.5 | 3.9 | 25.5 | 59.4 | 99.7 | 130.3 | 24.2 |
| 19.5 to 21.5 | 4.0 | 28.8 | 68.2 | 116.4 | 153.9 | 25.1 |
| 21.5 to 23.4 | 3.1 | 21.4 | 46.3 | 80.2 | 106.7 | 18.0 |
| 23.4 to 25.4 | 3.5 | 24.6 | 56.7 | 97.8 | 138.7 | 23.9 |
| 35.1 to 37.1 | 1.0 | 5.0 | 14.2 | 23.4 | 33.2 | 4.2 |
| 37.1 to 39.1 | 1.2 | 5.9 | 15.5 | 25.3 | 35.3 | 5.3 |
| 39.1 to 41.0 | 1.4 | 6.7 | 16.5 | 29.5 | 39.9 | 5.2 |
| 41.0 to 43.0 | 1.2 | 5.3 | 14.3 | 24.9 | 35.6 | 4.5 |
| 43.0 to 44.9 | 0.4 | 1.9 | 5.7 | 9.5 | 12.7 | 1.9 |
| 44.9 to 46.9 | 0.8 | 3.7 | 10.4 | 18.1 | 22.5 | 3.1 |
| 46.9 to 48.8 | 0.6 | 2.8 | 6.6 | 11.0 | 15.4 | 1.4 |
| 48.8 to 50.8 | 0.8 | 4.9 | 12.3 | 19.7 | 28.0 | 3.3 |
| 50.8 to 52.7 | 0.1 | 0.5 | 1.0 | 1.6 | 2.5 | 0.3 |
| 52.7 to 54.7 | 0.5 | 2.4 | 6.8 | 10.5 | 14.9 | 2.0 |
| 54.7 to 56.6 | 0.3 | 2.6 | 5.4 | 9.7 | 14.1 | 1.3 |
| 56.6 to 58.6 | 0.4 | 4.1 | 8.4 | 15.2 | 21.4 | 2.4 |
| 58.6 to 60.5 | 0.3 | 3.0 | 5.9 | 11.0 | 15.9 | 1.5 |
| 60.5 to 62.5 | 0.9 | 8.2 | 19.3 | 32.0 | 43.8 | 4.8 |
| 62.5 to 64.4 | 0.4 | 3.7 | 7.8 | 14.1 | 17.6 | 1.7 |
| 64.4 to 66.4 | 0.5 | 2.3 | 7.0 | 10.0 | 14.0 | 1.5 |
| 66.4 to 68.3 | 0.3 | 1.1 | 3.7 | 5.4 | 7.3 | 0.8 |
| 70.3 to 72.2 | 0.4 | 1.6 | 4.8 | 7.2 | 9.6 | 1.1 |
| 72.2 to 74.2 | 0.5 | 1.8 | 5.8 | 7.7 | 11.7 | 1.2 |
| 74.2 to 76.2 | 0.3 | 1.2 | 3.5 | 4.8 | 7.0 | 0.8 |

These are the peaks of the mean spectrum at 20 K. A peak is a bin, 0.98 meV wide, that stands over three combined standard errors above the dip between it and any higher one. The search starts after the first bin that lies wholly above 0.1 THz, and at most the ten highest are listed.

| Energy (meV) | THz | S (fm² per meV and atom) | Standard error of S over ten batches of directions |
| --- | --- | --- | --- |
| 3.4 | 0.83 | 1.4571 | ±0.0219 |
| 9.3 | 2.24 | 0.3388 | ±0.0068 |
| 13.2 | 3.19 | 0.4161 | ±0.0041 |
| 15.1 | 3.66 | 0.4188 | ±0.0025 |
| 21.0 | 5.08 | 0.1169 | ±0.0014 |
| 23.9 | 5.78 | 0.0967 | ±0.0014 |
| 37.6 | 9.09 | 0.0391 | ±0.0007 |
| 39.5 | 9.56 | 0.0339 | ±0.0007 |
| 42.5 | 10.27 | 0.0269 | ±0.0006 |
| 62.0 | 14.99 | 0.0299 | ±0.0004 |

## Ordering F1-216

The phonons are the learned potential's, from a supercell of 1508 atoms. In each of 40 shells of Q, 0.25 1/Å thick, 100 vectors were drawn at random. The table gives S(Q, E) in thousandths of fm² per meV and atom, averaged over ranges of Q in 1/Å. Empty rows are skipped. Below the optical modes the scattering comes from few of the vectors, and is the least sure. Warming fills the low modes, but its thermal factor also weakens every one-phonon line, so the warm spectrum can lie under the cold one at high energies.

| Energy (meV) | 20 K, Q 0 to 2 | 20 K, Q 2 to 4 | 20 K, Q 4 to 6 | 20 K, Q 6 to 8 | 20 K, Q 8 to 10 | 300 K, Q 2 to 10 |
| --- | --- | --- | --- | --- | --- | --- |
| 0.0 to 2.0 | 18.8 | 217.6 | 478.7 | 713.4 | 931.2 | 699.8 |
| 2.0 to 3.9 | 52.2 | 491.5 | 1035.9 | 1587.3 | 2059.3 | 1172.0 |
| 3.9 to 5.9 | 48.0 | 404.5 | 899.6 | 1456.5 | 1871.7 | 841.6 |
| 5.9 to 7.8 | 35.4 | 259.3 | 631.4 | 1022.1 | 1304.5 | 488.4 |
| 7.8 to 9.8 | 14.7 | 101.7 | 256.9 | 421.3 | 549.1 | 167.1 |
| 9.8 to 11.7 | 11.9 | 77.9 | 186.4 | 311.8 | 398.8 | 111.5 |
| 11.7 to 13.7 | 14.8 | 93.1 | 231.9 | 374.8 | 505.1 | 105.6 |
| 13.7 to 15.6 | 22.6 | 122.9 | 316.3 | 512.8 | 660.3 | 128.5 |
| 15.6 to 17.6 | 12.2 | 66.0 | 166.3 | 269.7 | 339.8 | 60.8 |
| 17.6 to 19.5 | 3.8 | 25.3 | 59.0 | 100.5 | 132.2 | 25.0 |
| 19.5 to 21.5 | 4.0 | 28.9 | 68.1 | 115.5 | 153.9 | 25.4 |
| 21.5 to 23.4 | 3.0 | 21.0 | 45.4 | 79.1 | 104.2 | 17.9 |
| 23.4 to 25.4 | 2.9 | 21.2 | 48.5 | 84.3 | 118.3 | 20.6 |
| 25.4 to 27.3 | 0.6 | 3.4 | 8.2 | 13.6 | 19.6 | 3.5 |
| 35.2 to 37.1 | 1.0 | 5.0 | 14.4 | 23.7 | 32.7 | 4.1 |
| 37.1 to 39.1 | 1.1 | 5.7 | 14.7 | 24.6 | 34.5 | 5.2 |
| 39.1 to 41.0 | 1.5 | 7.0 | 17.6 | 31.3 | 43.0 | 6.1 |
| 41.0 to 43.0 | 0.4 | 2.1 | 5.3 | 8.6 | 12.7 | 1.3 |
| 43.0 to 44.9 | 1.2 | 5.1 | 14.5 | 25.7 | 35.5 | 5.2 |
| 44.9 to 46.9 | 0.8 | 3.6 | 10.3 | 18.1 | 22.4 | 3.2 |
| 46.9 to 48.8 | 0.6 | 3.0 | 7.0 | 11.9 | 16.5 | 1.5 |
| 48.8 to 50.8 | 0.8 | 4.7 | 12.0 | 19.0 | 26.9 | 3.2 |
| 50.8 to 52.7 | 0.1 | 0.5 | 0.9 | 1.6 | 3.0 | 0.3 |
| 52.7 to 54.7 | 0.5 | 2.1 | 6.4 | 9.8 | 13.5 | 1.8 |
| 54.7 to 56.6 | 0.3 | 2.6 | 5.7 | 10.0 | 14.4 | 1.6 |
| 56.6 to 58.6 | 0.4 | 4.1 | 8.6 | 15.4 | 21.3 | 2.4 |
| 58.6 to 60.5 | 0.2 | 2.7 | 5.4 | 9.8 | 14.2 | 1.3 |
| 60.5 to 62.5 | 0.9 | 8.3 | 19.0 | 32.5 | 45.7 | 5.4 |
| 62.5 to 64.5 | 0.4 | 4.0 | 8.4 | 15.0 | 19.2 | 1.9 |
| 64.5 to 66.4 | 0.5 | 2.4 | 7.3 | 10.2 | 14.5 | 1.6 |
| 66.4 to 68.4 | 0.3 | 1.0 | 3.3 | 5.1 | 6.8 | 0.8 |
| 70.3 to 72.3 | 0.4 | 1.6 | 4.8 | 7.3 | 9.6 | 1.2 |
| 72.3 to 74.2 | 0.5 | 1.7 | 5.6 | 7.4 | 11.3 | 1.1 |
| 74.2 to 76.2 | 0.3 | 1.2 | 3.7 | 5.0 | 7.4 | 0.9 |

These are the peaks of the mean spectrum at 20 K. A peak is a bin, 0.98 meV wide, that stands over three combined standard errors above the dip between it and any higher one. The search starts after the first bin that lies wholly above 0.1 THz, and at most the ten highest are listed.

| Energy (meV) | THz | S (fm² per meV and atom) | Standard error of S over ten batches of directions |
| --- | --- | --- | --- |
| 3.4 | 0.83 | 1.4375 | ±0.0249 |
| 9.3 | 2.24 | 0.3649 | ±0.0075 |
| 13.2 | 3.19 | 0.4274 | ±0.0057 |
| 19.0 | 4.60 | 0.0836 | ±0.0020 |
| 21.0 | 5.08 | 0.1198 | ±0.0014 |
| 23.9 | 5.79 | 0.0829 | ±0.0012 |
| 36.6 | 8.86 | 0.0379 | ±0.0007 |
| 39.6 | 9.56 | 0.0354 | ±0.0007 |
| 43.5 | 10.51 | 0.0404 | ±0.0007 |
| 62.0 | 14.99 | 0.0292 | ±0.0004 |

## Ordering F1-804

The phonons are the learned potential's, from a supercell of 1392 atoms. In each of 40 shells of Q, 0.25 1/Å thick, 100 vectors were drawn at random. The table gives S(Q, E) in thousandths of fm² per meV and atom, averaged over ranges of Q in 1/Å. Empty rows are skipped. Below the optical modes the scattering comes from few of the vectors, and is the least sure. Warming fills the low modes, but its thermal factor also weakens every one-phonon line, so the warm spectrum can lie under the cold one at high energies.

| Energy (meV) | 20 K, Q 0 to 2 | 20 K, Q 2 to 4 | 20 K, Q 4 to 6 | 20 K, Q 6 to 8 | 20 K, Q 8 to 10 | 300 K, Q 2 to 10 |
| --- | --- | --- | --- | --- | --- | --- |
| 0.0 to 2.0 | 17.4 | 185.8 | 477.9 | 677.8 | 927.3 | 681.5 |
| 2.0 to 3.9 | 57.3 | 526.3 | 1106.4 | 1686.7 | 2169.7 | 1185.1 |
| 3.9 to 5.9 | 51.6 | 431.9 | 949.2 | 1546.8 | 1970.3 | 850.9 |
| 5.9 to 7.8 | 32.7 | 240.3 | 584.4 | 950.5 | 1188.3 | 432.9 |
| 7.8 to 9.8 | 14.1 | 101.3 | 249.8 | 402.9 | 529.6 | 163.0 |
| 9.8 to 11.7 | 11.7 | 76.4 | 187.6 | 318.9 | 407.6 | 116.5 |
| 11.7 to 13.7 | 17.4 | 104.4 | 263.4 | 427.1 | 547.7 | 115.0 |
| 13.7 to 15.6 | 18.2 | 103.6 | 256.9 | 413.0 | 545.9 | 100.3 |
| 15.6 to 17.6 | 14.2 | 74.1 | 189.0 | 307.4 | 384.0 | 64.1 |
| 17.6 to 19.5 | 3.7 | 24.9 | 57.8 | 98.3 | 129.2 | 24.4 |
| 19.5 to 21.5 | 4.1 | 29.8 | 69.0 | 118.4 | 157.9 | 26.2 |
| 21.5 to 23.4 | 3.0 | 20.7 | 45.5 | 79.1 | 102.4 | 17.6 |
| 23.4 to 25.4 | 3.5 | 24.5 | 56.6 | 97.4 | 138.1 | 23.9 |
| 31.2 to 33.2 | 0.3 | 1.5 | 4.3 | 7.3 | 10.1 | 1.6 |
| 35.2 to 37.1 | 0.3 | 1.6 | 4.7 | 7.7 | 11.7 | 1.6 |
| 37.1 to 39.1 | 1.1 | 5.7 | 14.8 | 24.4 | 33.6 | 5.2 |
| 39.1 to 41.0 | 1.5 | 6.9 | 17.2 | 30.2 | 41.6 | 5.5 |
| 41.0 to 43.0 | 1.9 | 8.7 | 24.0 | 40.9 | 56.7 | 7.4 |
| 43.0 to 44.9 | 0.1 | 0.4 | 0.9 | 1.7 | 2.6 | 0.4 |
| 44.9 to 46.9 | 0.8 | 3.6 | 10.4 | 18.1 | 22.5 | 3.2 |
| 46.9 to 48.8 | 0.6 | 2.6 | 6.9 | 11.2 | 15.5 | 1.3 |
| 48.8 to 50.8 | 0.8 | 5.0 | 12.7 | 20.3 | 28.6 | 3.5 |
| 50.8 to 52.7 | 0.1 | 0.6 | 1.3 | 2.3 | 3.8 | 0.4 |
| 52.7 to 54.7 | 0.4 | 2.0 | 6.0 | 9.1 | 13.0 | 1.7 |
| 54.7 to 56.6 | 0.5 | 4.1 | 8.4 | 14.5 | 20.8 | 2.0 |
| 56.6 to 58.6 | 0.3 | 2.6 | 5.3 | 10.2 | 13.9 | 1.7 |
| 58.6 to 60.5 | 0.3 | 2.8 | 5.8 | 10.5 | 14.8 | 1.4 |
| 60.5 to 62.5 | 0.9 | 8.0 | 18.2 | 30.5 | 42.8 | 4.5 |
| 62.5 to 64.4 | 0.4 | 4.2 | 9.0 | 15.4 | 19.6 | 2.0 |
| 64.4 to 66.4 | 0.5 | 2.4 | 7.2 | 10.0 | 14.0 | 1.5 |
| 66.4 to 68.3 | 0.3 | 1.0 | 3.5 | 5.0 | 7.2 | 0.8 |
| 70.3 to 72.3 | 0.4 | 1.6 | 4.8 | 7.3 | 9.5 | 1.2 |
| 72.3 to 74.2 | 0.5 | 1.7 | 5.7 | 7.6 | 11.7 | 1.2 |
| 74.2 to 76.2 | 0.3 | 1.2 | 3.6 | 4.9 | 7.2 | 0.9 |

These are the peaks of the mean spectrum at 20 K. A peak is a bin, 0.98 meV wide, that stands over three combined standard errors above the dip between it and any higher one. The search starts after the first bin that lies wholly above 0.1 THz, and at most the ten highest are listed.

| Energy (meV) | THz | S (fm² per meV and atom) | Standard error of S over ten batches of directions |
| --- | --- | --- | --- |
| 3.4 | 0.83 | 1.4159 | ±0.0183 |
| 9.3 | 2.24 | 0.3397 | ±0.0059 |
| 13.2 | 3.19 | 0.3851 | ±0.0027 |
| 15.1 | 3.66 | 0.3975 | ±0.0031 |
| 19.0 | 4.60 | 0.0810 | ±0.0018 |
| 21.0 | 5.08 | 0.1230 | ±0.0015 |
| 23.9 | 5.78 | 0.0851 | ±0.0016 |
| 39.5 | 9.56 | 0.0358 | ±0.0007 |
| 42.5 | 10.27 | 0.0391 | ±0.0006 |
| 62.0 | 14.99 | 0.0323 | ±0.0004 |

## Limits

As a test, six supercells were drawn from the harmonic phonons' own distribution of displacements, with zero-point motion. This is the rms force that the harmonic constants miss in them, as a share of the whole, at the first of 100, 300 and 600 K where it passes 40%. The test's supercell is smaller than the phonons', and has harmonic constants of its own. A large share need not shift an element's mean frequency much.

| T (K) | All atoms of ordering F1-1070 | Na | Al | Ti | Cl | Br |
| --- | --- | --- | --- | --- | --- | --- |
| 300 | 47% | 48% | 30% | 35% | 55% | 52% |

| T (K) | All atoms of ordering F1-533 | Na | Al | Ti | Cl | Br |
| --- | --- | --- | --- | --- | --- | --- |
| 300 | 50% | 51% | 33% | 39% | 58% | 55% |

| T (K) | All atoms of ordering F1-216 | Na | Al | Ti | Cl | Br |
| --- | --- | --- | --- | --- | --- | --- |
| 300 | 51% | 46% | 34% | 36% | 59% | 60% |

| T (K) | All atoms of ordering F1-804 | Na | Al | Ti | Cl | Br |
| --- | --- | --- | --- | --- | --- | --- |
| 100 | 26% | 47% | 22% | 20% | 29% | 34% |
| 300 | 50% | 56% | 33% | 40% | 58% | 58% |

The bars cover the sampling alone. Incoherent scattering, absorption, scattering by several phonons and the modes' widths are left out, as is which Q and E an instrument can reach. With the force constants interpolated between the supercell's own wave vectors, ordering F1-1070 has imaginary modes down to 0.14i THz, which are left out of any sum that meets them. At q = (1/6, 0, 0) in the conventional cell's reciprocal axes, interpolation gives 0.14i THz, and a supercell that holds that wave vector gives 0.22 THz. So that mode is an artefact of the interpolation. With the force constants interpolated between the supercell's own wave vectors, ordering F1-533 has imaginary modes down to 0.14i THz, which are left out of any sum that meets them. At q = (1/6, 0, 0) in the conventional cell's reciprocal axes, interpolation gives 0.14i THz, and a supercell that holds that wave vector gives 0.23 THz. So that mode is an artefact of the interpolation. With the force constants interpolated between the supercell's own wave vectors, ordering F1-216 has imaginary modes down to 0.11i THz, which are left out of any sum that meets them. At q = (1/6, 0, 0) in the conventional cell's reciprocal axes, interpolation gives 0.11i THz, and a supercell that holds that wave vector gives 0.23 THz. So that mode is an artefact of the interpolation. With the force constants interpolated between the supercell's own wave vectors, ordering F1-804 has imaginary modes down to 0.13i THz, which are left out of any sum that meets them. At q = (−1/13, 1/13, −3/13) in the conventional cell's reciprocal axes, interpolation gives 0.13i THz, and a supercell that holds that wave vector gives 0.22 THz. So that mode is an artefact of the interpolation. In ordering F1-1070 47% of the rms force at 300 K isn't harmonic, so its values at that temperature and above are rough. In ordering F1-533 50% of the rms force at 300 K isn't harmonic, so its values at that temperature and above are rough. In ordering F1-216 51% of the rms force at 300 K isn't harmonic, so its values at that temperature and above are rough. In ordering F1-804 50% of the rms force at 300 K isn't harmonic, so its values at that temperature and above are rough. For Na in ordering F1-804 47% of the rms force isn't harmonic at 100 K, so that element's motion is rough from there. No separate long-range electric term is added to the phonons, so the splitting of longitudinal from transverse optical modes is missing at Γ and rough near it.
